# The orderings of Sr4Cu8Si5Se3O24 on framework F3

The nominal charges in Sr4Cu8Si5Se3O24 are Sr +2, Cu +1, Si +4, Se +4 and O -2. This lists ways in which its elements can be arranged on one framework, each relaxed, atoms and cell together. These energies come from a learned interatomic potential, not from DFT, and are for static structures at zero pressure.

Framework F3 was taken from state S3. In its cell of 44 atoms, Si and Se share sites, which gives 56 arrangements. With the shared sites taken as alike it has space group P1, and 1 symmetry operations map the cell on itself. Symmetry leaves 56 distinct ones, and all were relaxed. In 21 the atoms left the framework as they relaxed.

The mean cell, in Å and degrees: a 7.615, b 7.990, c 11.976, α 107.1, β 93.9, γ 103.3
Its other atoms, in fractional coordinates:
Sr 0.878 0.281 0.911
Sr 0.078 0.233 0.583
Sr 0.981 0.693 0.512
Sr 0.001 0.847 0.987
Cu 0.274 0.123 0.312
Cu 0.066 0.336 0.264
Cu 0.564 0.672 0.073
Cu 0.260 0.527 0.107
Cu 0.302 0.662 0.759
Cu 0.638 0.881 0.734
Cu 0.408 0.944 0.456
Cu 0.491 0.445 0.849
O 0.476 0.488 0.138
O 0.446 0.115 0.072
O 0.458 0.153 0.424
O 0.868 0.343 0.456
O 0.617 0.350 0.300
O 0.703 0.040 0.298
O 0.966 0.600 0.709
O 0.831 0.268 0.703
O 0.036 0.567 0.295
O 0.044 0.580 0.073
O 0.745 0.532 0.853
O 0.752 0.378 0.106
O 0.648 0.713 0.592
O 0.321 0.510 0.608
O 0.645 0.843 0.002
O 0.600 0.038 0.874
O 0.333 0.740 0.498
O 0.304 0.825 0.906
O 0.070 0.098 0.215
O 0.859 0.770 0.198
O 0.044 0.059 0.885
O 0.251 0.308 0.818
O 0.921 0.930 0.424
O 0.117 0.990 0.667
The shared sites:
1 0.893 0.966 0.303
2 0.675 0.234 0.386
3 0.551 0.331 0.153
4 0.926 0.578 0.181
5 0.798 0.465 0.719
6 0.512 0.946 0.968
7 0.443 0.630 0.544
8 0.198 0.090 0.800

Each line gives the elements on the shared sites in that order, the space group before relaxing if it isn't P1, the number of arrangements that symmetry makes the same as this one, the relaxed volume in Å³/atom, and the energy in meV per atom above the lowest state of Sr4Cu8Si5Se3O24 that the search found. 

Si Se Si Si Si Si Se Se, ×1, 14.80, +104.2
Si Si Si Si Se Se Si Se, ×1, 15.00, +63.2
Si Se Si Si Si Se Si Se, ×1, 15.39, +54.1, left the framework
Se Se Si Si Se Si Si Si, ×1, 14.63, +146.1
Si Si Se Si Si Se Se Si, ×1, 14.74, +96.1, left the framework
Se Si Si Si Si Se Se Si, ×1, 15.26, +157.9
Si Se Se Si Se Si Si Si, ×1, 14.07, +104.9
Si Si Si Si Se Si Se Se, ×1, 14.96, +1.4
Se Si Si Se Si Si Se Si, ×1, 16.33, +155.4, left the framework
Si Se Si Se Si Si Si Se, ×1, 14.52, +70.1, left the framework
Si Si Se Se Si Si Se Si, ×1, 14.90, +151.0
Se Si Si Se Si Se Si Si, ×1, 15.41, +168.6, left the framework
Si Si Si Se Se Si Si Se, ×1, 15.31, +76.4
Si Si Se Se Si Se Si Si, ×1, 15.63, +120.2, left the framework
Si Si Se Se Si Si Si Se, ×1, 15.29, +159.4
Si Se Si Se Si Si Se Si, ×1, 15.12, +167.7, left the framework
Si Si Si Se Se Se Si Si, ×1, 15.32, +134.1, left the framework
Se Si Si Se Si Si Si Se, ×1, 15.60, +170.7
Si Se Si Se Si Se Si Si, ×1, 15.43, +149.6, left the framework
Si Si Si Se Se Si Se Si, ×1, 15.37, +81.0
Si Si Si Si Se Se Se Si, ×1, 15.12, +75.4
Se Se Se Si Si Si Si Si, ×1, 14.69, +180.3, left the framework
Se Si Si Si Si Si Se Se, ×1, 15.33, +103.1
Si Si Se Si Si Si Se Se, ×1, 14.62, +107.1
Se Si Si Si Si Se Si Se, ×1, 15.15, +162.9
Si Si Se Si Si Se Si Se, ×1, 14.80, +72.2, left the framework
Si Se Si Si Si Se Se Si, ×1, 14.91, +152.9
Se Si Se Si Se Si Si Si, ×1, 15.23, +184.4
Se Si Si Se Se Si Si Si, ×1, 15.28, +124.1
Si Si Si Se Si Se Si Se, ×1, 15.38, +147.4
Si Si Se Se Se Si Si Si, ×1, 14.80, +101.5
Si Se Se Se Si Si Si Si, ×1, 14.36, +128.7, left the framework
Si Si Si Se Si Si Se Se, ×1, 15.13, +75.6
Se Se Si Se Si Si Si Si, ×1, 15.43, +158.0, left the framework
Si Se Si Si Se Si Si Se, ×1, 14.53, +34.6
Si Si Se Si Se Si Se Si, ×1, 14.65, +70.4
Se Se Si Si Si Se Si Si, ×1, 15.28, +226.0
Si Se Se Si Si Se Si Si, ×1, 14.97, +96.3, left the framework
Se Si Si Si Se Si Se Si, ×1, 15.29, +64.7
Si Si Si Si Si Se Se Se, ×1, 15.04, +75.8
Se Si Se Si Si Si Si Se, ×1, 14.51, +147.6
Si Si Se Si Se Se Si Si, ×1, 14.92, +121.5
Se Se Si Si Si Si Se Si, ×1, 15.75, +175.6, left the framework
Si Se Se Si Si Si Se Si, ×1, 14.46, +142.5, left the framework
Se Si Si Si Se Se Si Si, ×1, 14.61, +130.2
Se Si Si Si Se Si Si Se, ×1, 15.25, +91.3
Si Si Se Si Se Si Si Se, ×1, 14.73, +91.4
Se Si Se Si Si Se Si Si, ×1, 15.21, +119.3, left the framework
Si Se Si Si Se Si Se Si, ×1, 15.45, +67.1
Si Se Se Si Si Si Si Se, ×1, 14.42, +109.3
Se Se Si Si Si Si Si Se, ×1, 15.50, +186.8
Se Si Se Si Si Si Se Si, ×1, 15.23, +184.4
Si Se Si Si Se Se Si Si, ×1, 15.21, +89.3, left the framework
Si Se Si Se Se Si Si Si, ×1, 14.90, +88.4, left the framework
Si Si Si Se Si Se Se Si, ×1, 15.01, +91.5, left the framework
Se Si Se Se Si Si Si Si, ×1, 15.05, +125.1, left the framework

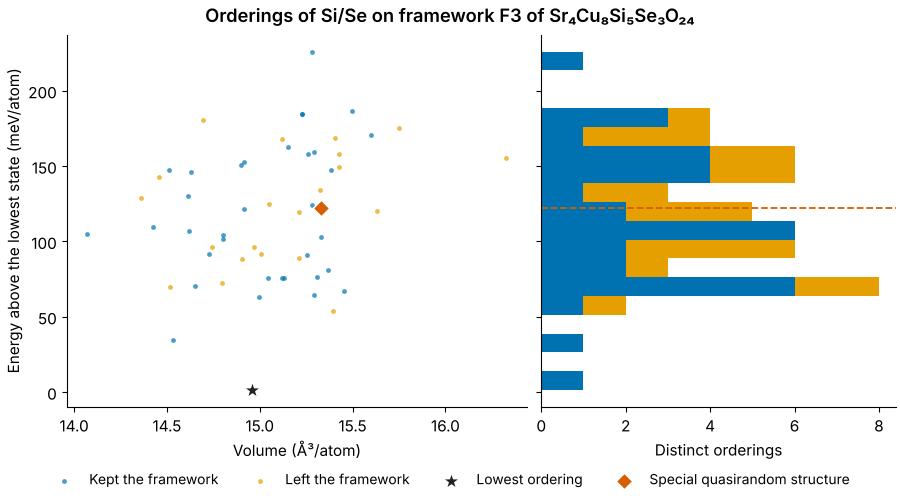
The 56 distinct orderings of Si/Se in the 44-atom cell of framework F3 lie from +1.4 to +226.0 meV/atom once relaxed. The special quasirandom structure lies at +122.0. The mean over all arrangements is +118.5. In 21 the atoms left the framework.
